# The search for the structures of K7Na7Tl7Ag7Hg8O18

The nominal charges in K7Na7Tl7Ag7Hg8O18 are K +1, Na +1, Tl +1, Ag +1, Hg +1 and O -2. A search relaxed 37815 starts, in cells of up to 54 atoms, and found 5249 distinct states, numbered from the lowest. These energies come from a learned interatomic potential, not from DFT, and are for static structures at zero pressure. They are in meV per atom above the lowest state. A structure is given by its space group, its conventional cell in Å and degrees, and one atom of each site, with its Wyckoff position and fractional coordinates. Wave vectors and meshes refer to the primitive cell that was calculated, which isn't always the one printed. An atom's neighbours are those within 1.2 times the distance of its nearest, with each distance scaled by the two atoms' covalent radii, and any within the sum of those radii.

## The course of the search

Of the states, 11 lie within 5 meV/atom of the lowest, 77 within 10, 1044 within 25, 3357 within 50 and 5242 within 100. After the first search, 3 more lineages each began from starts of their own, and then all were merged. Before the merger the first search ended at +9.3 meV/atom, and the others at +14.2, +9.6 and +2.1. No start reached the lowest state directly: it came from changing or reordering another, so a lower state may well exist. Within 50 meV/atom of it, starts reached 3343 states, 2748 of them only once and 75 twice. By the Chao1 estimate about 49663 more in that range were missed.

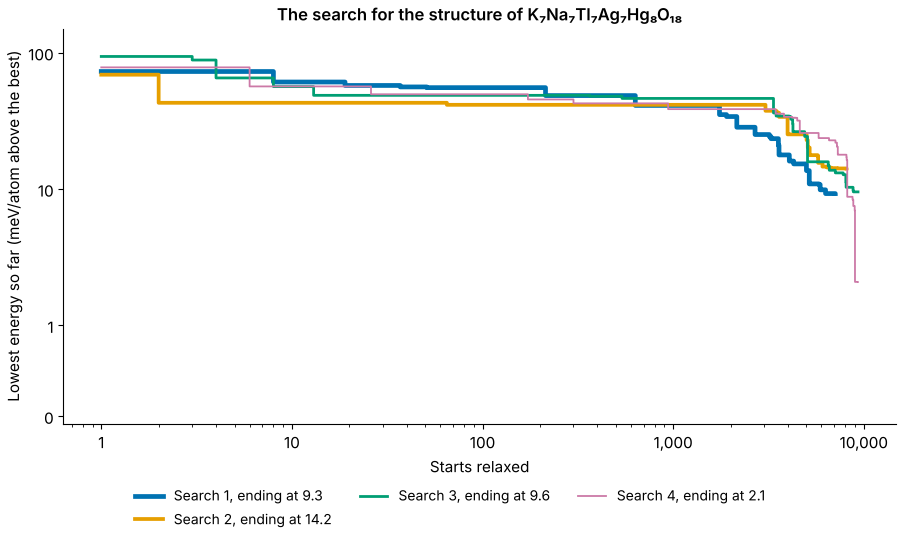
The lowest energy against the number of starts in 4 independent searches, which ended at 9.3, 14.2, 9.6 and 2.1 meV/atom above the lowest state. They were then merged, and 3,960 more starts, not shown, found nothing lower. The energy axis is linear up to 1 meV/atom and logarithmic above.

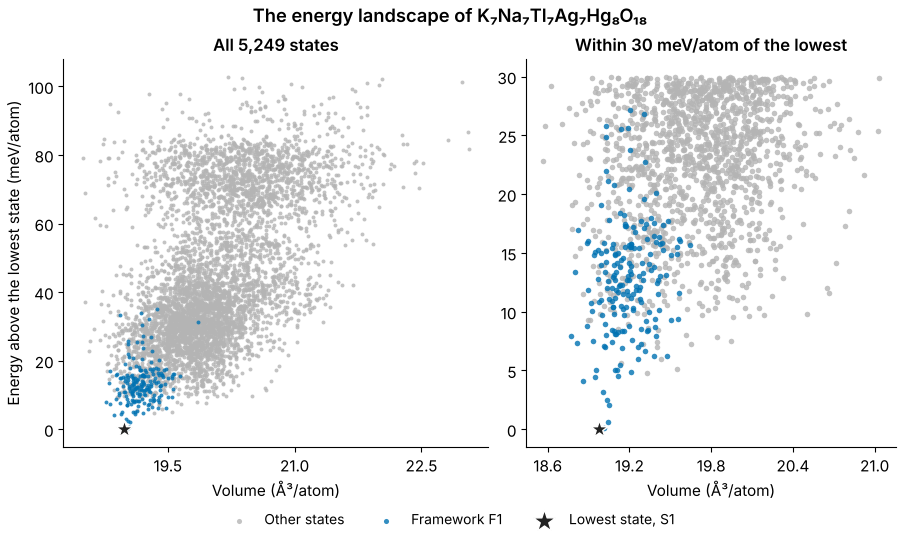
The energy and volume of the 5,249 states that the search relaxed fully, of which 1,650 lie within 30 meV/atom of the lowest. The lowest, S1, has space group P1 and 18.98 Å³/atom. Only the lower starts were followed to the end, so high states are under-counted. A framework's colour marks any state that loosely matches its geometry, in a cell of any size.

## The low-lying structures

S1, with 54 atoms in the cell that was calculated:
P1; a 8.850, b 10.811, c 11.493, α 70.9, β 82.0, γ 82.5
K 0.294 0.718 0.337
K 0.196 0.559 0.160
K 0.338 0.124 0.654
K 0.288 0.136 0.013
K 0.727 0.159 0.500
K 0.564 0.881 0.117
K 0.072 0.053 0.341
Na 0.752 0.096 0.151
Na 0.930 0.141 0.901
Na 0.202 0.283 0.389
Na 0.741 0.941 0.864
Na 0.883 0.707 0.030
Na 0.172 0.677 0.838
Na 0.278 0.436 0.623
Tl 0.441 0.294 0.163
Tl 0.954 0.295 0.624
Tl 0.497 0.413 0.395
Tl 0.945 0.363 0.156
Tl 0.405 0.840 0.894
Tl 0.483 0.005 0.381
Tl 0.584 0.239 0.788
Ag 0.777 0.503 0.299
Ag 0.586 0.517 0.111
Ag 0.502 0.511 0.768
Ag 0.389 0.795 0.563
Ag 0.826 0.516 0.683
Ag 0.688 0.363 0.942
Ag 0.000 0.531 0.456
Hg 0.065 0.891 0.076
Hg 0.014 0.969 0.674
Hg 0.733 0.633 0.851
Hg 0.685 0.841 0.620
Hg 0.845 0.817 0.324
Hg 0.045 0.710 0.590
Hg 0.631 0.605 0.496
Hg 0.065 0.408 0.870
O 0.281 0.839 0.106
O 0.120 0.276 0.773
O 0.633 0.720 0.992
O 0.510 0.316 0.598
O 0.894 0.256 0.036
O 0.493 0.038 0.863
O 0.037 0.525 0.982
O 0.069 0.136 0.540
O 0.462 0.212 0.379
O 0.937 0.666 0.260
O 0.770 0.984 0.360
O 0.955 0.808 0.808
O 0.189 0.272 0.195
O 0.300 0.620 0.680
O 0.492 0.085 0.182
O 0.252 0.477 0.405
O 0.850 0.943 0.043
O 0.815 0.142 0.735
K has 2 to 5 O at 2.53–3.16 Å; Na has 3 to 5 O at 2.22–2.64 Å; Tl has 3 O at 2.14–2.52 Å; Ag has 0 to 2 O at 2.11–2.34 Å; Hg has 0 to 2 O at 1.97–3.35 Å (uncounted ones from 2.53); Tl–Ag contacts of 2.67–2.74 Å; Ag–Ag contacts of 2.73 Å; Ag–Hg contacts of 2.62 Å.
Volume 18.98 Å³/atom. Energy 0.0 meV/atom.
By those neighbours, the K polyhedra share corners, edges and faces with one another and form a three-dimensional network; the Na polyhedra share corners, edges and faces with one another and form chains; the Tl polyhedra share corners and edges with one another and form isolated groups; the Ag polyhedra share corners with one another and form isolated groups; the Hg polyhedra share corners with one another and form isolated groups. All the bonds between cations and anions together form isolated groups and a three-dimensional network.

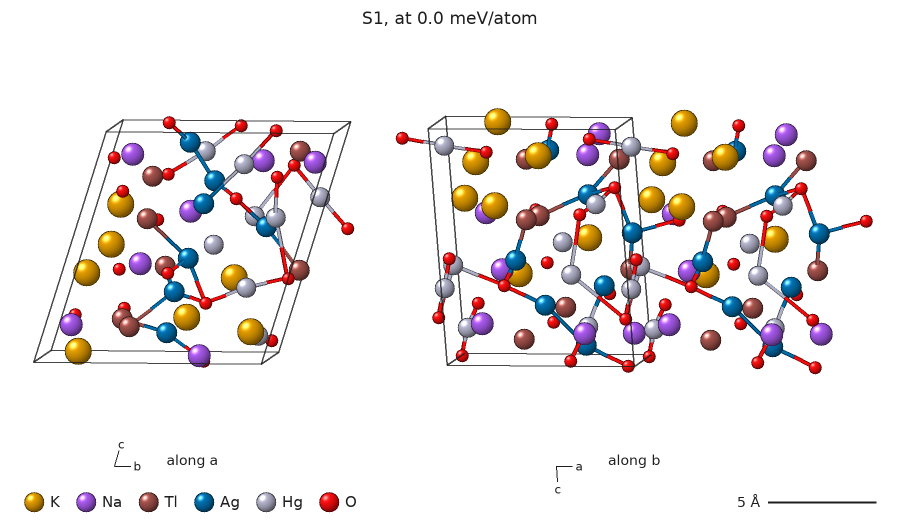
S1, at 0.0 meV/atom, seen along a (left) and along b (right), with its conventional cell outlined. The bonds of K, Na and Tl to oxygen are left out.

S2, with 54 atoms in the cell that was calculated:
P1; a 8.875, b 10.886, c 11.407, α 72.2, β 80.0, γ 80.7
K 0.371 0.717 0.285
K 0.201 0.549 0.161
K 0.334 0.123 0.656
K 0.277 0.156 0.012
K 0.734 0.139 0.497
K 0.118 0.046 0.314
K 0.870 0.702 0.037
Na 0.754 0.095 0.154
Na 0.927 0.150 0.881
Na 0.210 0.291 0.387
Na 0.570 0.939 0.068
Na 0.752 0.947 0.837
Na 0.183 0.680 0.845
Na 0.275 0.443 0.615
Tl 0.453 0.281 0.168
Tl 0.938 0.307 0.600
Tl 0.511 0.400 0.407
Tl 0.954 0.361 0.149
Tl 0.372 0.858 0.920
Tl 0.490 0.994 0.386
Tl 0.586 0.236 0.789
Ag 0.808 0.477 0.329
Ag 0.619 0.484 0.151
Ag 0.490 0.497 0.772
Ag 0.381 0.789 0.558
Ag 0.809 0.527 0.706
Ag 0.686 0.356 0.951
Ag 0.017 0.550 0.469
Hg 0.038 0.922 0.074
Hg 0.034 0.977 0.649
Hg 0.636 0.625 0.893
Hg 0.663 0.821 0.643
Hg 0.850 0.809 0.328
Hg 0.033 0.696 0.623
Hg 0.637 0.600 0.506
Hg 0.067 0.408 0.856
O 0.246 0.903 0.121
O 0.104 0.286 0.748
O 0.567 0.720 0.041
O 0.500 0.307 0.606
O 0.906 0.247 0.032
O 0.496 0.037 0.868
O 0.058 0.515 0.975
O 0.078 0.142 0.520
O 0.468 0.203 0.382
O 0.944 0.656 0.268
O 0.769 0.978 0.361
O 0.977 0.815 0.774
O 0.198 0.281 0.193
O 0.298 0.619 0.682
O 0.494 0.071 0.186
O 0.270 0.485 0.397
O 0.832 0.956 0.022
O 0.815 0.146 0.717
K has 3 to 5 O at 2.54–3.11 Å (uncounted ones from 3.05); Na has 3 or 4 O at 2.19–2.50 Å; Tl has 3 O at 2.17–2.52 Å; Ag has 0 to 2 O at 2.11–2.50 Å; Hg has 0 to 2 O at 1.97–2.50 Å; Tl–Ag contacts of 2.68–2.75 Å.
Volume 19.01 Å³/atom. Energy +0.1 meV/atom.
By those neighbours, the K polyhedra share corners and edges with one another and form a three-dimensional network; the Na polyhedra share corners and edges with one another and form chains; the Tl polyhedra share corners and edges with one another and form isolated groups; the Ag polyhedra share corners with one another and form isolated groups; the Hg polyhedra share corners with one another and form isolated groups. All the bonds between cations and anions together form isolated groups and a three-dimensional network.

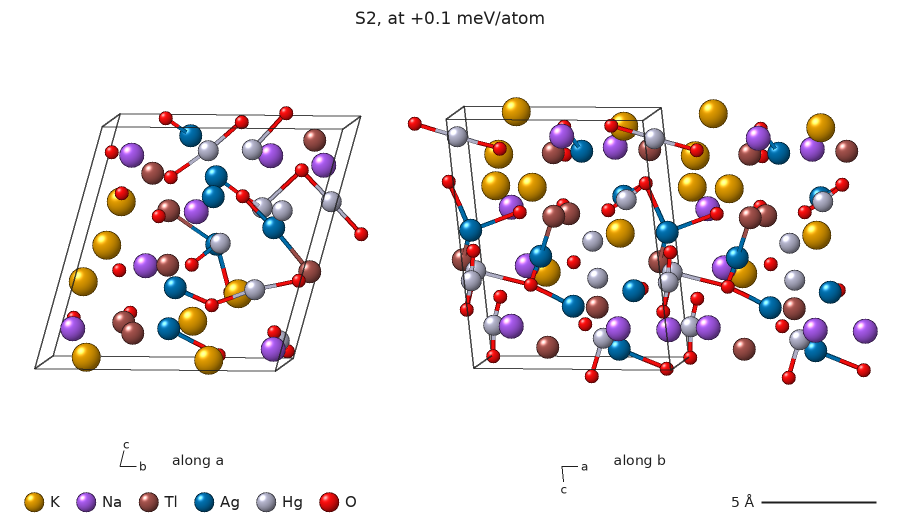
S2, at +0.1 meV/atom, seen along a (left) and along b (right), with its conventional cell outlined. The bonds of K, Na and Tl to oxygen are left out.

S3, with 54 atoms in the cell that was calculated:
P1; a 8.817, b 10.858, c 11.571, α 71.2, β 80.5, γ 81.1
K 0.277 0.721 0.346
K 0.196 0.557 0.168
K 0.340 0.128 0.652
K 0.291 0.134 0.017
K 0.727 0.156 0.497
K 0.571 0.865 0.136
K 0.084 0.060 0.323
Na 0.756 0.091 0.147
Na 0.934 0.138 0.893
Na 0.202 0.289 0.386
Na 0.415 0.850 0.938
Na 0.737 0.942 0.857
Na 0.887 0.710 0.012
Na 0.275 0.439 0.617
Tl 0.447 0.291 0.162
Tl 0.944 0.296 0.616
Tl 0.499 0.414 0.392
Tl 0.947 0.370 0.144
Tl 0.484 0.006 0.384
Tl 0.213 0.692 0.855
Tl 0.580 0.235 0.787
Ag 0.785 0.506 0.299
Ag 0.599 0.507 0.124
Ag 0.491 0.496 0.772
Ag 0.388 0.794 0.563
Ag 0.809 0.510 0.692
Ag 0.685 0.355 0.945
Ag 0.995 0.538 0.467
Hg 0.062 0.894 0.078
Hg 0.021 0.974 0.657
Hg 0.692 0.627 0.860
Hg 0.672 0.840 0.630
Hg 0.848 0.816 0.331
Hg 0.020 0.702 0.611
Hg 0.626 0.600 0.499
Hg 0.064 0.407 0.857
O 0.273 0.859 0.123
O 0.115 0.277 0.759
O 0.633 0.713 0.002
O 0.513 0.324 0.592
O 0.902 0.252 0.032
O 0.489 0.049 0.849
O 0.046 0.530 0.961
O 0.067 0.141 0.526
O 0.463 0.213 0.378
O 0.940 0.665 0.267
O 0.771 0.988 0.360
O 0.975 0.805 0.784
O 0.190 0.284 0.191
O 0.288 0.622 0.685
O 0.493 0.080 0.185
O 0.251 0.479 0.406
O 0.851 0.937 0.031
O 0.819 0.137 0.730
K has 2 to 5 O at 2.52–3.07 Å; Na has 3 to 5 O at 2.21–2.70 Å; Tl has 3 O at 2.14–2.48 Å; Ag has 0 to 2 O at 2.16–2.36 Å; Hg has 1 to 3 O at 1.96–3.51 Å (uncounted ones from 2.55); Tl–Ag contacts of 2.69 Å.
Volume 19.04 Å³/atom. Energy +0.6 meV/atom.
By those neighbours, the K polyhedra share corners and edges with one another and form a three-dimensional network; the Na polyhedra share corners, edges and faces with one another and form isolated groups; the Tl polyhedra share corners and edges with one another and form isolated groups; the Ag polyhedra share corners with one another and form isolated groups; the Hg polyhedra share corners with one another and form isolated groups and chains. All the bonds between cations and anions together form isolated groups and a three-dimensional network.

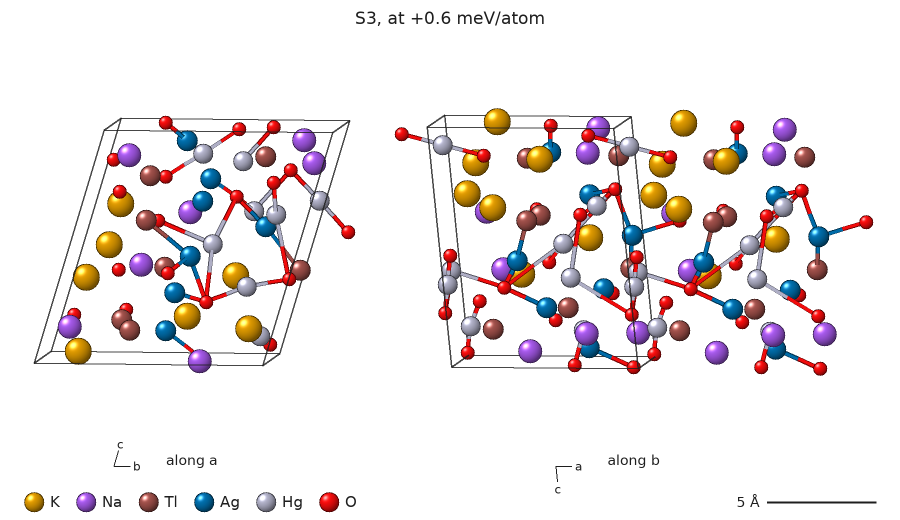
S3, at +0.6 meV/atom, seen along a (left) and along b (right), with its conventional cell outlined. The bonds of K, Na and Tl to oxygen are left out.

S4, with 54 atoms in the cell that was calculated:
P1; a 8.820, b 10.965, c 11.449, α 71.1, β 81.3, γ 81.2
K 0.201 0.561 0.161
K 0.338 0.131 0.647
K 0.292 0.134 0.024
K 0.731 0.156 0.493
K 0.559 0.873 0.134
K 0.100 0.047 0.327
K 0.893 0.704 0.024
Na 0.263 0.703 0.353
Na 0.761 0.093 0.149
Na 0.938 0.139 0.893
Na 0.202 0.293 0.385
Na 0.745 0.943 0.856
Na 0.187 0.675 0.832
Na 0.274 0.440 0.614
Tl 0.448 0.295 0.162
Tl 0.943 0.299 0.615
Tl 0.503 0.415 0.394
Tl 0.955 0.365 0.146
Tl 0.388 0.854 0.901
Tl 0.485 0.010 0.380
Tl 0.583 0.234 0.789
Ag 0.795 0.493 0.306
Ag 0.601 0.507 0.127
Ag 0.492 0.498 0.762
Ag 0.383 0.798 0.549
Ag 0.815 0.515 0.689
Ag 0.688 0.357 0.944
Ag 0.000 0.538 0.466
Hg 0.060 0.903 0.101
Hg 0.024 0.977 0.654
Hg 0.675 0.626 0.858
Hg 0.667 0.841 0.628
Hg 0.846 0.813 0.336
Hg 0.028 0.702 0.608
Hg 0.627 0.610 0.491
Hg 0.079 0.400 0.860
O 0.255 0.869 0.175
O 0.118 0.275 0.758
O 0.602 0.721 0.997
O 0.509 0.319 0.597
O 0.903 0.253 0.032
O 0.490 0.035 0.863
O 0.067 0.513 0.970
O 0.071 0.146 0.529
O 0.463 0.215 0.379
O 0.936 0.665 0.269
O 0.772 0.983 0.367
O 0.971 0.809 0.773
O 0.195 0.275 0.194
O 0.302 0.624 0.666
O 0.504 0.089 0.180
O 0.256 0.488 0.398
O 0.859 0.948 0.031
O 0.815 0.140 0.729
K has 4 or 5 O at 2.54–3.07 Å (uncounted ones from 3.14); Na has 2 to 4 O at 2.21–2.55 Å; Tl has 2 or 3 O at 2.16–2.49 Å; Ag has 0 to 2 O at 2.11–2.34 Å; Hg has 0 to 2 O at 1.97–3.28 Å (uncounted ones from 2.58); Tl–Ag contacts of 2.67–2.75 Å.
Volume 19.05 Å³/atom. Energy +2.1 meV/atom.
By those neighbours, the K polyhedra share corners and edges with one another and form a three-dimensional network; the Na polyhedra share corners and edges with one another and form chains; the Tl polyhedra share corners and edges with one another and form isolated groups; the Ag polyhedra share corners with one another and form isolated groups; the Hg polyhedra share corners with one another and form isolated groups. All the bonds between cations and anions together form isolated groups and a three-dimensional network.

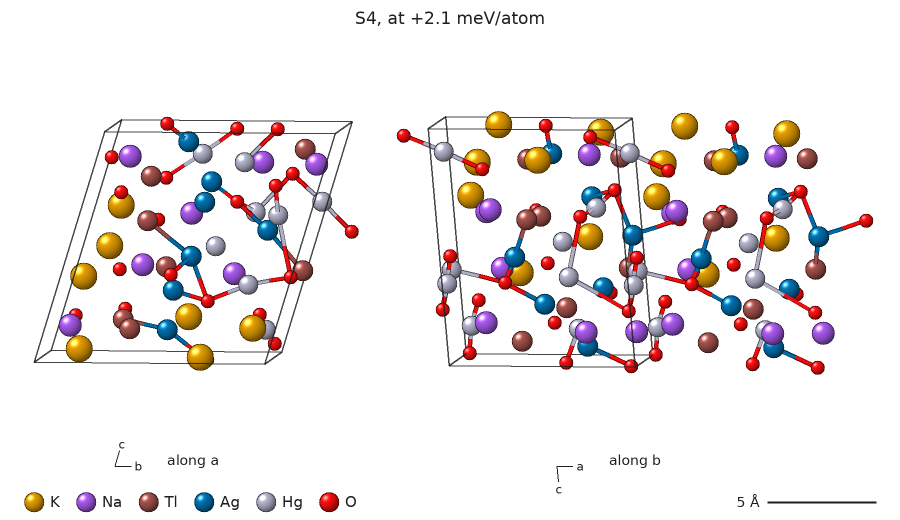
S4, at +2.1 meV/atom, seen along a (left) and along b (right), with its conventional cell outlined. The bonds of K, Na and Tl to oxygen are left out.

S5, with 54 atoms in the cell that was calculated:
P1; a 9.000, b 11.012, c 11.097, α 71.5, β 81.5, γ 83.0
K 0.723 0.633 0.275
K 0.794 0.840 0.422
K 0.666 0.344 0.855
K 0.707 0.971 0.881
K 0.271 0.518 0.854
K 0.427 0.879 0.121
K 0.121 0.981 0.308
Na 0.232 0.839 0.908
Na 0.077 0.106 0.851
Na 0.798 0.611 0.701
Na 0.928 0.657 0.913
Na 0.250 0.158 0.056
Na 0.802 0.161 0.338
Na 0.754 0.378 0.558
Tl 0.557 0.832 0.709
Tl 0.069 0.396 0.703
Tl 0.503 0.588 0.582
Tl 0.034 0.838 0.640
Tl 0.612 0.111 0.147
Tl 0.568 0.608 0.978
Tl 0.409 0.188 0.782
Ag 0.207 0.674 0.523
Ag 0.412 0.862 0.494
Ag 0.499 0.293 0.492
Ag 0.609 0.407 0.191
Ag 0.193 0.313 0.488
Ag 0.325 0.046 0.641
Ag 0.001 0.534 0.461
Hg 0.937 0.933 0.101
Hg 0.964 0.345 0.024
Hg 0.376 0.150 0.379
Hg 0.299 0.389 0.163
Hg 0.108 0.675 0.179
Hg 0.986 0.369 0.314
Hg 0.361 0.540 0.345
Hg 0.930 0.130 0.606
O 0.724 0.892 0.154
O 0.899 0.239 0.726
O 0.406 0.000 0.292
O 0.515 0.375 0.656
O 0.108 0.962 0.738
O 0.503 0.134 0.974
O 0.928 0.018 0.493
O 0.922 0.472 0.856
O 0.545 0.605 0.783
O 0.066 0.737 0.336
O 0.132 0.638 0.014
O 0.014 0.224 0.192
O 0.800 0.796 0.753
O 0.721 0.354 0.361
O 0.488 0.806 0.917
O 0.746 0.597 0.514
O 0.149 0.973 0.047
O 0.190 0.283 0.860
K has 3 to 5 O at 2.58–2.98 Å; Na has 3 or 4 O at 2.24–2.58 Å; Tl has 2 or 3 O at 2.14–2.49 Å; Ag has 0 to 2 O at 2.16–2.46 Å; Hg has 0 to 2 O at 1.97–3.25 Å (uncounted ones from 2.53); Ag–Ag contacts of 2.74 Å; Tl–Ag contacts of 2.70–2.74 Å.
Volume 19.04 Å³/atom. Energy +2.4 meV/atom.
By those neighbours, the K polyhedra share corners, edges and faces with one another and form chains; the Na polyhedra share corners and edges with one another and form sheets; the Tl polyhedra share corners and edges with one another and form isolated groups; the Ag polyhedra share corners with one another and form isolated groups; the Hg polyhedra share corners with one another and form isolated groups. All the bonds between cations and anions together form isolated groups and a three-dimensional network.

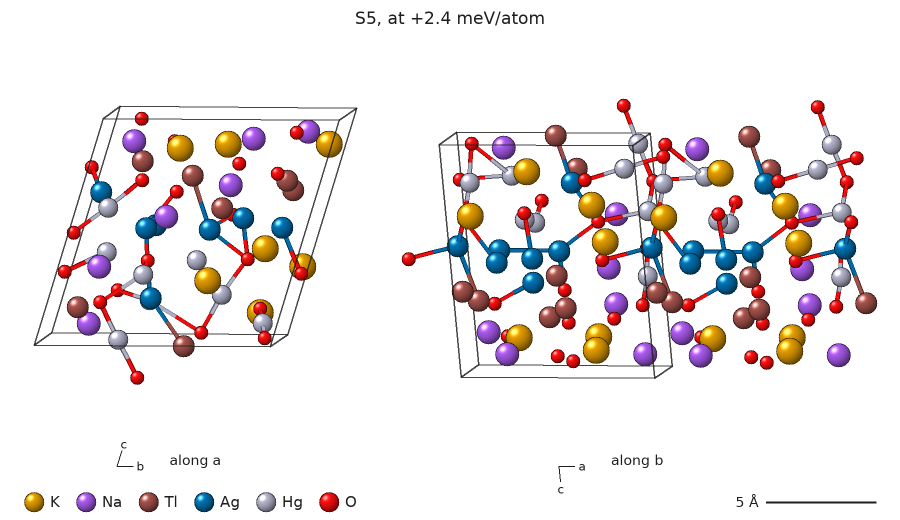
S5, at +2.4 meV/atom, seen along a (left) and along b (right), with its conventional cell outlined. The bonds of K, Na and Tl to oxygen are left out.

S6, with 54 atoms in the cell that was calculated:
P1; a 8.757, b 10.703, c 11.845, α 69.6, β 81.4, γ 83.1
K 0.289 0.720 0.339
K 0.198 0.556 0.155
K 0.334 0.137 0.651
K 0.294 0.125 0.024
K 0.736 0.171 0.488
K 0.585 0.853 0.146
K 0.063 0.039 0.348
Na 0.767 0.079 0.155
Na 0.946 0.135 0.897
Na 0.193 0.280 0.384
Na 0.734 0.947 0.876
Na 0.892 0.711 0.024
Na 0.177 0.685 0.834
Na 0.284 0.445 0.616
Tl 0.445 0.291 0.160
Tl 0.952 0.309 0.621
Tl 0.488 0.417 0.381
Tl 0.951 0.353 0.145
Tl 0.393 0.842 0.913
Tl 0.494 0.005 0.379
Tl 0.584 0.246 0.787
Ag 0.573 0.524 0.076
Ag 0.520 0.523 0.769
Ag 0.409 0.782 0.554
Ag 0.839 0.548 0.663
Ag 0.716 0.369 0.926
Ag 0.975 0.548 0.431
Ag 0.640 0.531 0.516
Hg 0.058 0.883 0.095
Hg 0.770 0.506 0.274
Hg 0.998 0.974 0.674
Hg 0.760 0.647 0.841
Hg 0.622 0.878 0.660
Hg 0.761 0.772 0.444
Hg 0.071 0.726 0.585
Hg 0.077 0.410 0.861
O 0.281 0.841 0.119
O 0.126 0.285 0.761
O 0.637 0.725 0.987
O 0.526 0.339 0.584
O 0.905 0.247 0.028
O 0.483 0.047 0.857
O 0.045 0.521 0.974
O 0.056 0.142 0.539
O 0.458 0.217 0.375
O 0.936 0.652 0.234
O 0.766 0.986 0.365
O 0.946 0.808 0.811
O 0.189 0.264 0.197
O 0.309 0.616 0.687
O 0.501 0.082 0.182
O 0.248 0.474 0.406
O 0.852 0.940 0.041
O 0.815 0.148 0.738
K has 2 to 5 O at 2.48–3.13 Å; Na has 3 to 5 O at 2.21–2.50 Å; Tl has 3 O at 2.12–2.49 Å; Ag has 0 to 2 O at 2.10–2.43 Å; Hg has 0 to 2 O at 1.96–2.52 Å (uncounted ones from 2.56); Tl–Ag contacts of 2.66 Å; Ag–Ag contacts of 2.69–2.70 Å.
Volume 19.00 Å³/atom. Energy +3.1 meV/atom.
By those neighbours, the K polyhedra share corners and edges with one another and form a three-dimensional network; the Na polyhedra share corners, edges and faces with one another and form chains; the Tl polyhedra share corners and edges with one another and form isolated groups; the Ag polyhedra share corners with one another and form isolated groups; the Hg polyhedra share corners with one another and form isolated groups. All the bonds between cations and anions together form isolated groups and a three-dimensional network.

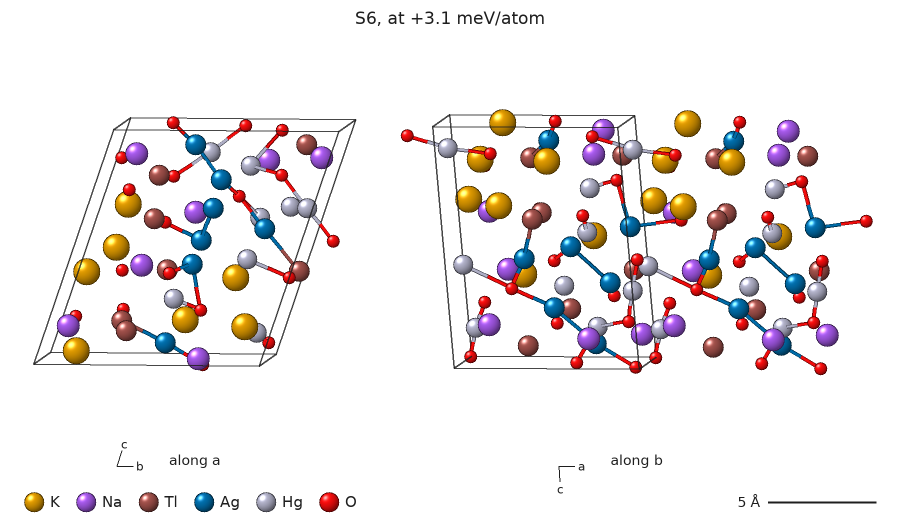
S6, at +3.1 meV/atom, seen along a (left) and along b (right), with its conventional cell outlined. The bonds of K, Na and Tl to oxygen are left out.

S7, with 54 atoms in the cell that was calculated:
P1; a 9.178, b 10.859, c 10.925, α 71.1, β 83.6, γ 82.6
K 0.707 0.656 0.270
K 0.802 0.850 0.430
K 0.651 0.362 0.852
K 0.708 0.999 0.874
K 0.282 0.519 0.834
K 0.436 0.891 0.113
K 0.920 0.679 0.939
Na 0.254 0.833 0.913
Na 0.074 0.095 0.860
Na 0.790 0.622 0.705
Na 0.253 0.157 0.061
Na 0.125 0.982 0.297
Na 0.830 0.168 0.332
Na 0.730 0.369 0.560
Tl 0.560 0.851 0.705
Tl 0.036 0.385 0.708
Tl 0.508 0.624 0.571
Tl 0.047 0.825 0.638
Tl 0.591 0.133 0.149
Tl 0.428 0.426 0.436
Tl 0.397 0.202 0.767
Ag 0.237 0.700 0.485
Ag 0.430 0.900 0.467
Ag 0.546 0.121 0.529
Ag 0.626 0.398 0.192
Ag 0.160 0.311 0.506
Ag 0.288 0.040 0.640
Ag 0.988 0.547 0.466
Hg 0.935 0.939 0.110
Hg 0.966 0.335 0.024
Hg 0.563 0.614 0.996
Hg 0.293 0.172 0.363
Hg 0.320 0.414 0.149
Hg 0.137 0.682 0.191
Hg 0.993 0.403 0.282
Hg 0.930 0.117 0.604
O 0.725 0.908 0.157
O 0.875 0.219 0.733
O 0.374 0.028 0.267
O 0.487 0.403 0.647
O 0.101 0.943 0.756
O 0.495 0.153 0.961
O 0.969 0.015 0.475
O 0.910 0.467 0.855
O 0.542 0.631 0.768
O 0.066 0.751 0.340
O 0.188 0.627 0.033
O 0.028 0.211 0.191
O 0.802 0.823 0.720
O 0.647 0.295 0.404
O 0.506 0.825 0.910
O 0.743 0.598 0.512
O 0.147 0.962 0.062
O 0.181 0.279 0.858
K has 2 to 5 O at 2.54–3.09 Å; Na has 3 to 5 O at 2.21–2.63 Å; Tl has 2 or 3 O at 2.15–2.56 Å; Ag has 0 to 2 O at 2.18–2.35 Å; Hg has 1 or 2 O at 1.98–2.56 Å (uncounted ones from 2.56); Tl–Ag contacts of 2.69–2.71 Å; Ag–Ag contacts of 2.66 Å; Ag–Hg contacts of 2.61 Å.
Volume 18.86 Å³/atom. Energy +4.1 meV/atom.
By those neighbours, the K polyhedra share corners, edges and faces with one another and form a three-dimensional network; the Na polyhedra share corners, edges and faces with one another and form chains; the Tl polyhedra share corners with one another and form isolated groups; the Ag polyhedra share corners with one another and form isolated groups; the Hg polyhedra share corners with one another and form isolated groups. All the bonds between cations and anions together form isolated groups and a three-dimensional network.

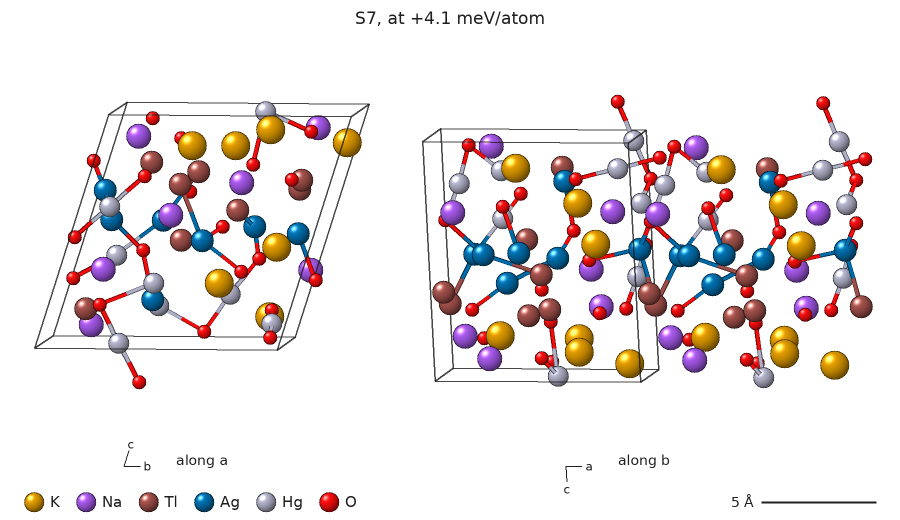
S7, at +4.1 meV/atom, seen along a (left) and along b (right), with its conventional cell outlined. The bonds of K, Na and Tl to oxygen are left out.

S8, with 54 atoms in the cell that was calculated:
P1; a 8.769, b 10.731, c 11.748, α 70.0, β 81.6, γ 82.3
K 0.279 0.722 0.344
K 0.197 0.554 0.161
K 0.329 0.126 0.657
K 0.300 0.128 0.021
K 0.735 0.163 0.493
K 0.593 0.849 0.152
K 0.090 0.055 0.335
Na 0.766 0.082 0.151
Na 0.943 0.136 0.893
Na 0.199 0.285 0.386
Na 0.738 0.946 0.872
Na 0.892 0.712 0.027
Na 0.178 0.682 0.843
Na 0.280 0.439 0.618
Tl 0.451 0.291 0.161
Tl 0.948 0.306 0.615
Tl 0.494 0.411 0.394
Tl 0.949 0.356 0.143
Tl 0.399 0.840 0.915
Tl 0.501 0.003 0.381
Tl 0.583 0.244 0.781
Ag 0.577 0.523 0.080
Ag 0.513 0.522 0.761
Ag 0.386 0.796 0.558
Ag 0.074 0.698 0.609
Ag 0.831 0.540 0.665
Ag 0.702 0.365 0.927
Ag 0.981 0.553 0.437
Hg 0.062 0.886 0.093
Hg 0.771 0.504 0.280
Hg 0.005 0.970 0.667
Hg 0.762 0.639 0.845
Hg 0.622 0.865 0.661
Hg 0.865 0.806 0.453
Hg 0.624 0.604 0.492
Hg 0.066 0.411 0.859
O 0.284 0.845 0.121
O 0.119 0.284 0.759
O 0.641 0.723 0.989
O 0.512 0.318 0.592
O 0.902 0.249 0.026
O 0.487 0.044 0.857
O 0.032 0.525 0.972
O 0.061 0.140 0.534
O 0.461 0.217 0.373
O 0.929 0.653 0.240
O 0.767 0.996 0.359
O 0.951 0.806 0.803
O 0.193 0.277 0.192
O 0.293 0.622 0.685
O 0.500 0.081 0.183
O 0.252 0.478 0.405
O 0.856 0.940 0.037
O 0.816 0.145 0.733
K has 2 to 5 O at 2.49–2.97 Å; Na has 3 to 5 O at 2.23–2.50 Å; Tl has 3 O at 2.14–2.50 Å; Ag has 0 to 2 O at 2.12–2.42 Å; Hg has 0 to 3 O at 1.96–3.64 Å (uncounted ones from 2.54); Tl–Ag contacts of 2.67 Å; Ag–Ag contacts of 2.70 Å.
Volume 18.95 Å³/atom. Energy +4.5 meV/atom.
By those neighbours, the K polyhedra share corners and edges with one another and form a three-dimensional network; the Na polyhedra share corners, edges and faces with one another and form chains; the Tl polyhedra share corners and edges with one another and form isolated groups; the Ag polyhedra share corners with one another and form isolated groups; the Hg polyhedra share corners with one another and form isolated groups. All the bonds between cations and anions together form isolated groups and a three-dimensional network.

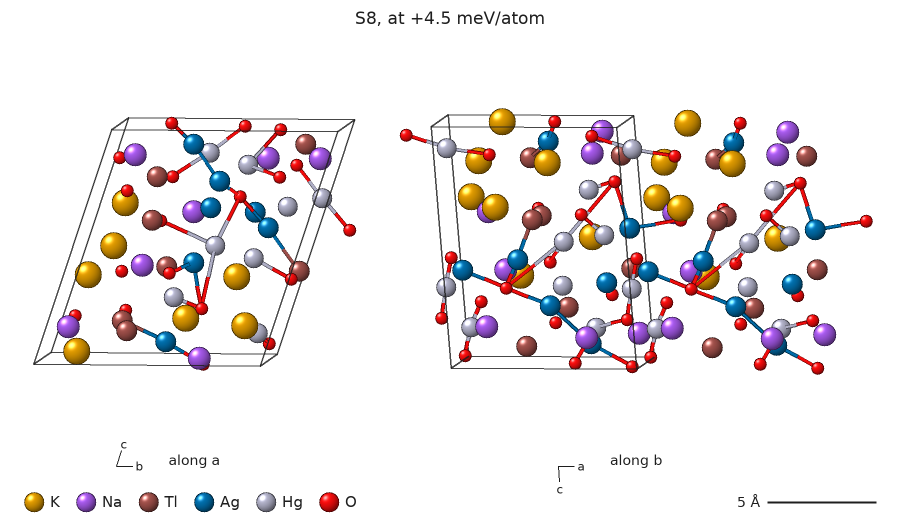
S8, at +4.5 meV/atom, seen along a (left) and along b (right), with its conventional cell outlined. The bonds of K, Na and Tl to oxygen are left out.

S9, with 54 atoms in the cell that was calculated:
P1; a 8.961, b 10.854, c 11.306, α 72.2, β 81.7, γ 82.8
K 0.785 0.839 0.431
K 0.670 0.370 0.824
K 0.728 0.010 0.846
K 0.254 0.531 0.835
K 0.486 0.905 0.126
K 0.895 0.685 0.948
K 0.139 0.979 0.297
Na 0.244 0.848 0.912
Na 0.068 0.108 0.842
Na 0.787 0.626 0.704
Na 0.246 0.148 0.033
Na 0.250 0.355 0.162
Na 0.804 0.142 0.312
Na 0.742 0.377 0.550
Tl 0.549 0.843 0.727
Tl 0.061 0.402 0.689
Tl 0.498 0.596 0.579
Tl 0.034 0.841 0.633
Tl 0.586 0.199 0.103
Tl 0.505 0.604 0.997
Tl 0.401 0.203 0.767
Ag 0.199 0.666 0.511
Ag 0.359 0.844 0.552
Ag 0.501 0.264 0.496
Ag 0.615 0.411 0.191
Ag 0.195 0.318 0.472
Ag 0.318 0.056 0.638
Ag 0.989 0.538 0.449
Hg 0.732 0.619 0.277
Hg 0.915 0.974 0.114
Hg 0.958 0.357 0.009
Hg 0.372 0.113 0.390
Hg 0.142 0.673 0.183
Hg 0.963 0.361 0.323
Hg 0.392 0.524 0.351
Hg 0.939 0.136 0.586
O 0.712 0.993 0.206
O 0.895 0.240 0.711
O 0.361 0.129 0.201
O 0.506 0.383 0.646
O 0.107 0.954 0.743
O 0.514 0.155 0.939
O 0.947 0.022 0.474
O 0.919 0.483 0.844
O 0.528 0.619 0.784
O 0.071 0.741 0.330
O 0.211 0.610 0.033
O 0.018 0.245 0.173
O 0.799 0.821 0.731
O 0.713 0.321 0.370
O 0.508 0.815 0.933
O 0.741 0.593 0.522
O 0.126 0.969 0.037
O 0.181 0.289 0.849
K has 3 to 5 O at 2.55–3.09 Å; Na has 3 or 4 O at 2.21–2.72 Å (uncounted ones from 2.71); Tl has 3 O at 2.18–2.61 Å; Ag has 0 to 2 O at 2.21–3.38 Å; Hg has 0 to 2 O at 1.96–3.10 Å (uncounted ones from 2.69); Ag–Ag contacts of 2.73 Å; Tl–Ag contacts of 2.70–2.73 Å.
Volume 19.11 Å³/atom. Energy +4.6 meV/atom.
By those neighbours, the K polyhedra share corners and edges with one another and form sheets; the Na polyhedra share corners and edges with one another and form sheets; the Tl polyhedra share corners and edges with one another and form isolated groups; the Ag polyhedra share corners with one another and form isolated groups; the Hg polyhedra share corners with one another and form isolated groups. All the bonds between cations and anions together form isolated groups and a three-dimensional network.

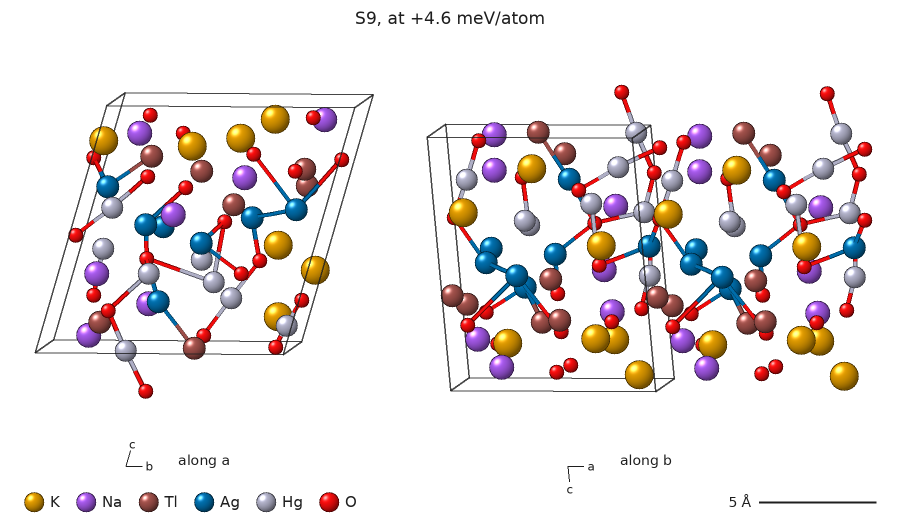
S9, at +4.6 meV/atom, seen along a (left) and along b (right), with its conventional cell outlined. The bonds of K, Na and Tl to oxygen are left out.

S10, with 54 atoms in the cell that was calculated:
P1; a 9.976, b 10.922, c 11.406, α 74.5, β 71.8, γ 63.5
K 0.438 0.016 0.258
K 0.642 0.830 0.440
K 0.149 0.334 0.308
K 0.536 0.304 0.058
K 0.402 0.921 0.033
K 0.856 0.617 0.178
K 0.717 0.523 0.963
Na 0.072 0.981 0.391
Na 0.994 0.802 0.292
Na 0.323 0.735 0.553
Na 0.883 0.274 0.577
Na 0.920 0.213 0.885
Na 0.268 0.240 0.010
Na 0.727 0.094 0.251
Tl 0.627 0.515 0.439
Tl 0.200 0.576 0.867
Tl 0.745 0.931 0.025
Tl 0.968 0.903 0.721
Tl 0.844 0.561 0.603
Tl 0.574 0.427 0.755
Tl 0.132 0.910 0.942
Ag 0.432 0.026 0.724
Ag 0.391 0.191 0.494
Ag 0.479 0.336 0.605
Ag 0.523 0.377 0.347
Ag 0.934 0.768 0.569
Ag 0.200 0.521 0.541
Ag 0.586 0.145 0.800
Hg 0.283 0.591 0.126
Hg 0.230 0.036 0.604
Hg 0.986 0.191 0.148
Hg 0.200 0.307 0.723
Hg 0.707 0.822 0.785
Hg 0.695 0.074 0.561
Hg 0.469 0.755 0.777
Hg 0.377 0.677 0.265
O 0.181 0.483 0.081
O 0.178 0.113 0.207
O 0.524 0.097 0.002
O 0.464 0.238 0.295
O 0.796 0.265 0.089
O 0.863 0.480 0.429
O 0.168 0.727 0.438
O 0.022 0.056 0.568
O 0.502 0.735 0.344
O 0.572 0.619 0.609
O 0.839 0.966 0.414
O 0.815 0.390 0.746
O 0.211 0.831 0.746
O 0.188 0.150 0.880
O 0.900 0.014 0.881
O 0.450 0.563 0.904
O 0.722 0.759 0.984
O 0.786 0.879 0.204
K has 4 O at 2.52–3.02 Å (uncounted ones from 3.03); Na has 3 or 4 O at 2.16–2.67 Å; Tl has 2 to 4 O at 2.09–2.80 Å (uncounted ones from 2.79); Ag has 0 to 2 O at 2.13–2.56 Å; Hg has 1 to 3 O at 1.96–2.44 Å; Tl–Ag contacts of 2.70–2.75 Å; Ag–Ag contacts of 2.73 Å.
Volume 19.33 Å³/atom. Energy +4.8 meV/atom.
By those neighbours, the K polyhedra share corners and edges with one another and form sheets; the Na polyhedra share corners and edges with one another and form chains; the Tl polyhedra share corners and edges with one another and form isolated groups; the Ag polyhedra share corners with one another and form isolated groups; the Hg polyhedra share corners with one another and form isolated groups. All the bonds between cations and anions together form isolated groups and a three-dimensional network.

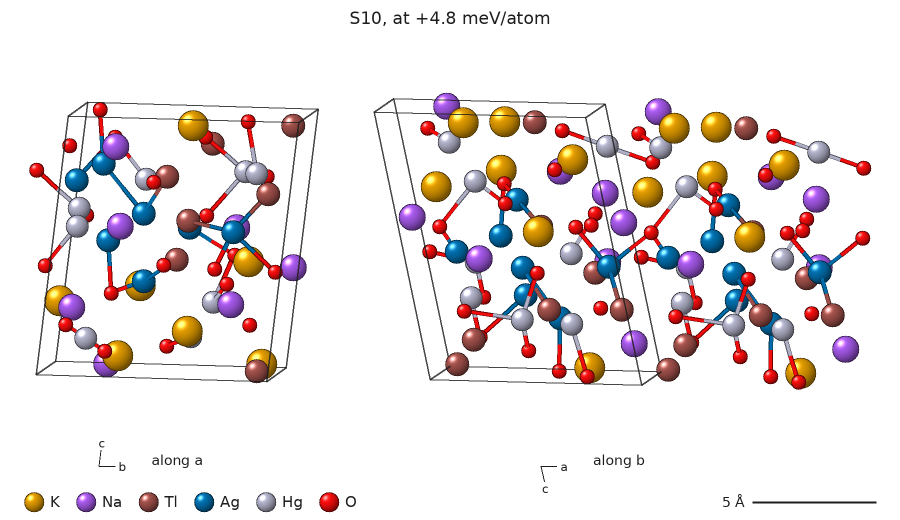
S10, at +4.8 meV/atom, seen along a (left) and along b (right), with its conventional cell outlined. The bonds of K, Na and Tl to oxygen are left out.

S11, with 54 atoms in the cell that was calculated:
P1; a 8.660, b 11.137, c 11.584, α 72.7, β 79.3, γ 79.0
K 0.227 0.585 0.160
K 0.337 0.150 0.627
K 0.293 0.128 0.025
K 0.726 0.144 0.504
K 0.559 0.856 0.146
K 0.108 0.049 0.320
K 0.916 0.713 0.988
Na 0.249 0.701 0.376
Na 0.784 0.095 0.130
Na 0.967 0.135 0.873
Na 0.200 0.302 0.378
Na 0.739 0.960 0.851
Na 0.222 0.694 0.778
Na 0.278 0.464 0.597
Tl 0.455 0.289 0.153
Tl 0.926 0.308 0.603
Tl 0.510 0.418 0.386
Tl 0.984 0.380 0.121
Tl 0.390 0.884 0.868
Tl 0.506 0.023 0.365
Tl 0.569 0.255 0.777
Ag 0.793 0.515 0.300
Ag 0.654 0.459 0.138
Ag 0.422 0.437 0.905
Ag 0.371 0.836 0.521
Ag 0.778 0.522 0.698
Ag 0.726 0.355 0.937
Ag 0.979 0.544 0.470
Hg 0.076 0.899 0.097
Hg 0.035 0.986 0.640
Hg 0.635 0.616 0.890
Hg 0.636 0.813 0.643
Hg 0.855 0.821 0.329
Hg 0.978 0.705 0.618
Hg 0.603 0.615 0.500
Hg 0.107 0.402 0.839
O 0.250 0.858 0.197
O 0.111 0.289 0.733
O 0.612 0.775 0.958
O 0.512 0.329 0.583
O 0.944 0.250 0.016
O 0.477 0.066 0.834
O 0.158 0.514 0.935
O 0.071 0.151 0.516
O 0.474 0.228 0.360
O 0.939 0.666 0.267
O 0.790 0.996 0.349
O 0.981 0.824 0.755
O 0.198 0.273 0.192
O 0.245 0.681 0.583
O 0.519 0.087 0.167
O 0.256 0.491 0.393
O 0.886 0.950 0.012
O 0.810 0.153 0.725
K has 3 to 5 O at 2.53–3.12 Å (uncounted ones from 3.16); Na has 3 to 5 O at 2.26–2.62 Å; Tl has 2 or 3 O at 2.16–2.40 Å; Ag has 0 to 2 O at 2.10–2.43 Å; Hg has 0 to 3 O at 1.97–3.59 Å (uncounted ones from 2.61); Ag–Ag contacts of 2.67–2.68 Å; Tl–Ag contacts of 2.62–2.74 Å.
Volume 19.21 Å³/atom. Energy +4.9 meV/atom.
By those neighbours, the K polyhedra share corners and edges with one another and form sheets; the Na polyhedra share corners and edges with one another and form chains; the Tl polyhedra share corners and edges with one another and form isolated groups; the Ag polyhedra share corners with one another and form isolated groups; the Hg polyhedra share corners with one another and form isolated groups. All the bonds between cations and anions together form isolated groups and a three-dimensional network.

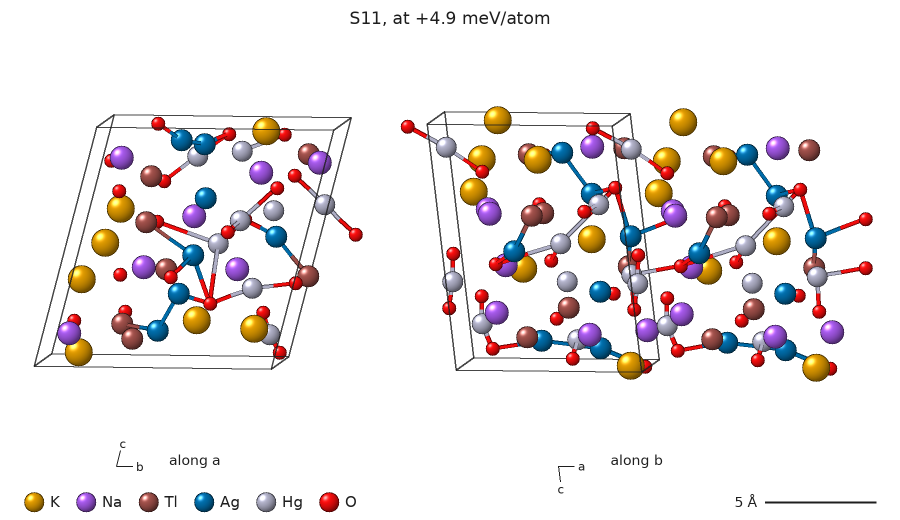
S11, at +4.9 meV/atom, seen along a (left) and along b (right), with its conventional cell outlined. The bonds of K, Na and Tl to oxygen are left out.

S12, with 54 atoms in the cell that was calculated:
P1; a 8.650, b 11.061, c 11.601, α 72.3, β 79.7, γ 79.6
K 0.215 0.577 0.170
K 0.337 0.132 0.648
K 0.289 0.122 0.043
K 0.726 0.145 0.510
K 0.559 0.861 0.148
K 0.104 0.044 0.333
K 0.909 0.701 0.004
Na 0.250 0.697 0.383
Na 0.780 0.090 0.145
Na 0.955 0.129 0.890
Na 0.200 0.294 0.391
Na 0.740 0.951 0.862
Na 0.206 0.685 0.789
Na 0.277 0.456 0.610
Tl 0.455 0.290 0.168
Tl 0.929 0.299 0.619
Tl 0.507 0.414 0.398
Tl 0.972 0.373 0.138
Tl 0.383 0.860 0.897
Tl 0.503 0.017 0.376
Tl 0.563 0.246 0.791
Ag 0.789 0.506 0.303
Ag 0.610 0.503 0.131
Ag 0.411 0.426 0.921
Ag 0.369 0.828 0.533
Ag 0.784 0.510 0.697
Ag 0.717 0.350 0.955
Ag 0.982 0.534 0.473
Hg 0.066 0.893 0.109
Hg 0.025 0.978 0.655
Hg 0.639 0.613 0.871
Hg 0.634 0.822 0.647
Hg 0.850 0.814 0.342
Hg 0.971 0.708 0.615
Hg 0.608 0.617 0.500
Hg 0.101 0.391 0.853
O 0.245 0.860 0.204
O 0.111 0.273 0.750
O 0.596 0.716 0.006
O 0.507 0.318 0.598
O 0.936 0.246 0.030
O 0.477 0.039 0.864
O 0.149 0.506 0.947
O 0.067 0.144 0.531
O 0.472 0.223 0.373
O 0.933 0.662 0.274
O 0.787 0.992 0.361
O 0.967 0.816 0.770
O 0.196 0.270 0.204
O 0.237 0.674 0.595
O 0.518 0.088 0.179
O 0.253 0.486 0.403
O 0.873 0.941 0.027
O 0.803 0.146 0.738
K has 3 to 5 O at 2.56–3.12 Å; Na has 3 or 4 O at 2.24–2.65 Å; Tl has 2 or 3 O at 2.16–2.46 Å; Ag has 0 to 2 O at 2.08–2.38 Å; Hg has 0 to 2 O at 1.97–2.44 Å; Tl–Ag contacts of 2.62–2.73 Å; Ag–Ag contacts of 2.69–2.74 Å.
Volume 19.09 Å³/atom. Energy +5.0 meV/atom.
By those neighbours, the K polyhedra share corners and edges with one another and form sheets; the Na polyhedra share corners and edges with one another and form chains; the Tl polyhedra share corners and edges with one another and form isolated groups; the Ag polyhedra share corners with one another and form isolated groups; the Hg polyhedra share corners with one another and form isolated groups. All the bonds between cations and anions together form isolated groups and a three-dimensional network.

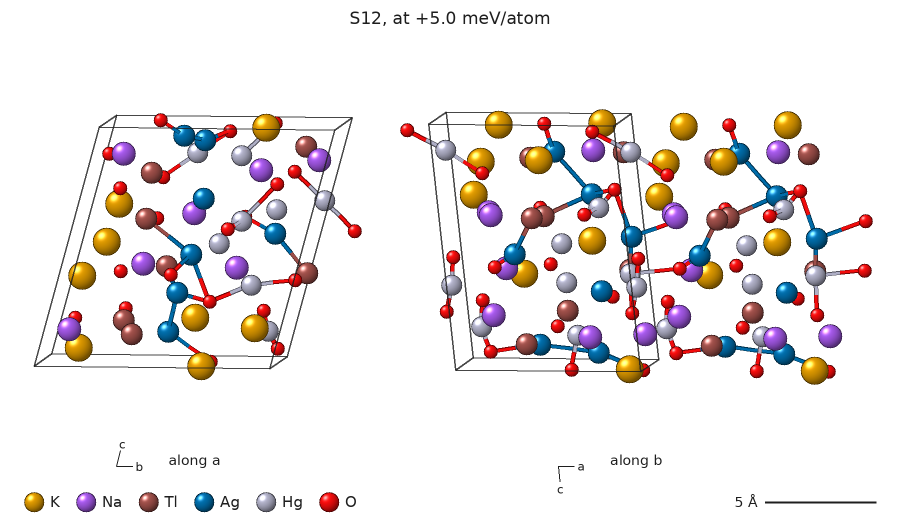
S12, at +5.0 meV/atom, seen along a (left) and along b (right), with its conventional cell outlined. The bonds of K, Na and Tl to oxygen are left out.

S13, with 54 atoms in the cell that was calculated:
P1; a 8.989, b 10.697, c 11.653, α 70.3, β 79.6, γ 80.9
K 0.190 0.547 0.163
K 0.334 0.132 0.643
K 0.302 0.124 0.024
K 0.407 0.838 0.976
K 0.736 0.162 0.484
K 0.643 0.820 0.192
K 0.130 0.040 0.323
Na 0.252 0.702 0.350
Na 0.757 0.091 0.142
Na 0.948 0.130 0.886
Na 0.194 0.289 0.381
Na 0.733 0.947 0.874
Na 0.905 0.714 0.028
Na 0.273 0.440 0.605
Tl 0.447 0.286 0.160
Tl 0.943 0.312 0.610
Tl 0.493 0.417 0.373
Tl 0.946 0.356 0.142
Tl 0.498 0.998 0.381
Tl 0.203 0.692 0.852
Tl 0.578 0.243 0.770
Ag 0.772 0.507 0.284
Ag 0.596 0.506 0.103
Ag 0.498 0.521 0.754
Ag 0.388 0.781 0.546
Ag 0.064 0.700 0.605
Ag 0.817 0.557 0.659
Ag 0.971 0.556 0.431
Hg 0.040 0.891 0.119
Hg 0.008 0.975 0.658
Hg 0.762 0.638 0.854
Hg 0.597 0.851 0.671
Hg 0.862 0.811 0.451
Hg 0.683 0.368 0.917
Hg 0.620 0.573 0.497
Hg 0.067 0.408 0.848
O 0.237 0.869 0.182
O 0.117 0.281 0.747
O 0.665 0.706 0.010
O 0.515 0.334 0.582
O 0.878 0.264 0.008
O 0.485 0.059 0.840
O 0.039 0.527 0.958
O 0.058 0.144 0.525
O 0.451 0.212 0.376
O 0.929 0.656 0.238
O 0.755 0.992 0.351
O 0.965 0.804 0.792
O 0.196 0.281 0.182
O 0.275 0.618 0.683
O 0.501 0.075 0.180
O 0.253 0.483 0.397
O 0.860 0.940 0.032
O 0.814 0.149 0.729
K has 3 to 5 O at 2.49–3.03 Å; Na has 2 to 5 O at 2.17–2.63 Å; Tl has 3 O at 2.10–2.41 Å; Ag has 0 to 2 O at 2.16–2.54 Å; Hg has 0 to 2 O at 1.98–2.66 Å (uncounted ones from 2.55); Tl–Ag contacts of 2.67–2.73 Å; Ag–Ag contacts of 2.75 Å.
Volume 19.11 Å³/atom. Energy +5.0 meV/atom.
By those neighbours, the K polyhedra share corners and edges with one another and form a three-dimensional network; the Na polyhedra share corners, edges and faces with one another and form isolated groups; the Tl polyhedra share corners and edges with one another and form isolated groups; the Ag polyhedra share corners with one another and form isolated groups; the Hg polyhedra share corners with one another and form isolated groups. All the bonds between cations and anions together form isolated groups and a three-dimensional network.

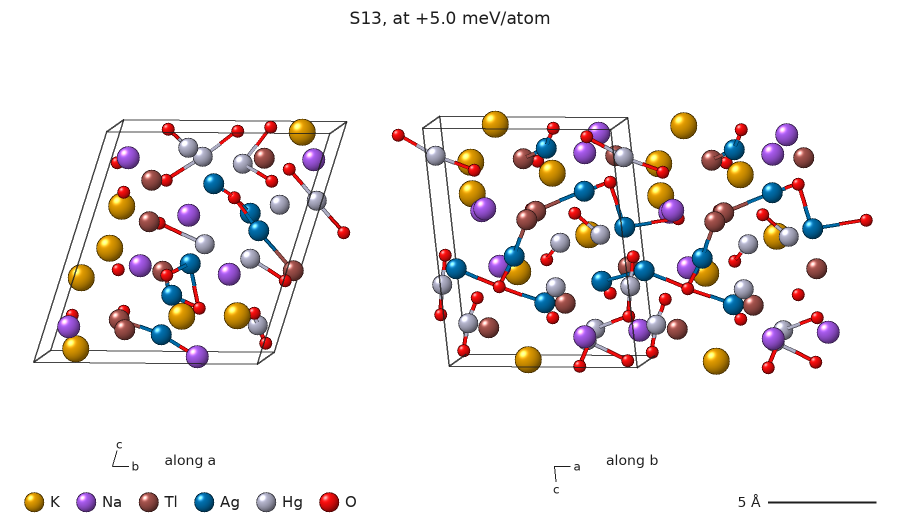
S13, at +5.0 meV/atom, seen along a (left) and along b (right), with its conventional cell outlined. The bonds of K, Na and Tl to oxygen are left out.

S15, with 54 atoms in the cell that was calculated:
P1; a 8.657, b 11.100, c 11.850, α 72.2, β 78.9, γ 79.9
K 0.244 0.588 0.157
K 0.351 0.155 0.625
K 0.308 0.132 0.028
K 0.739 0.147 0.503
K 0.557 0.850 0.160
K 0.121 0.055 0.315
K 0.933 0.722 0.974
Na 0.212 0.690 0.373
Na 0.796 0.097 0.127
Na 0.978 0.142 0.866
Na 0.215 0.303 0.373
Na 0.741 0.972 0.856
Na 0.251 0.688 0.765
Na 0.247 0.457 0.574
Tl 0.476 0.289 0.156
Tl 0.938 0.315 0.595
Tl 0.531 0.422 0.379
Tl 0.014 0.387 0.108
Tl 0.397 0.891 0.872
Tl 0.519 0.023 0.366
Tl 0.582 0.262 0.774
Ag 0.816 0.518 0.302
Ag 0.688 0.451 0.146
Ag 0.746 0.356 0.951
Ag 0.379 0.826 0.503
Ag 0.745 0.528 0.729
Ag 0.452 0.441 0.898
Ag 0.885 0.571 0.500
Hg 0.081 0.903 0.096
Hg 0.052 0.986 0.634
Hg 0.626 0.623 0.916
Hg 0.623 0.811 0.647
Hg 0.865 0.831 0.334
Hg 0.977 0.697 0.638
Hg 0.546 0.570 0.565
Hg 0.133 0.400 0.829
O 0.248 0.860 0.199
O 0.120 0.293 0.723
O 0.619 0.790 0.965
O 0.510 0.351 0.582
O 0.970 0.250 0.012
O 0.479 0.078 0.831
O 0.187 0.509 0.925
O 0.082 0.151 0.512
O 0.490 0.225 0.364
O 0.960 0.665 0.299
O 0.800 0.008 0.343
O 0.015 0.820 0.751
O 0.218 0.279 0.188
O 0.252 0.667 0.574
O 0.530 0.086 0.170
O 0.288 0.487 0.374
O 0.899 0.955 0.007
O 0.817 0.158 0.720
K has 2 to 5 O at 2.54–3.15 Å (uncounted ones from 3.21); Na has 3 or 4 O at 2.23–2.58 Å; Tl has 2 or 3 O at 2.10–2.53 Å; Ag has 0 or 1 O at 2.11–2.31 Å; Hg has 0 to 2 O at 1.97–2.58 Å (uncounted ones from 2.63); Tl–Ag contacts of 2.62–2.75 Å; Ag–Ag contacts of 2.66–2.74 Å.
Volume 19.55 Å³/atom. Energy +5.1 meV/atom.
By those neighbours, the K polyhedra share corners and edges with one another and form isolated groups and sheets; the Na polyhedra share corners and edges with one another and form isolated groups; the Tl polyhedra share corners and edges with one another and form isolated groups; the Ag polyhedra share corners with one another and form isolated groups; the Hg polyhedra share corners with one another and form isolated groups. All the bonds between cations and anions together form isolated groups and a three-dimensional network.

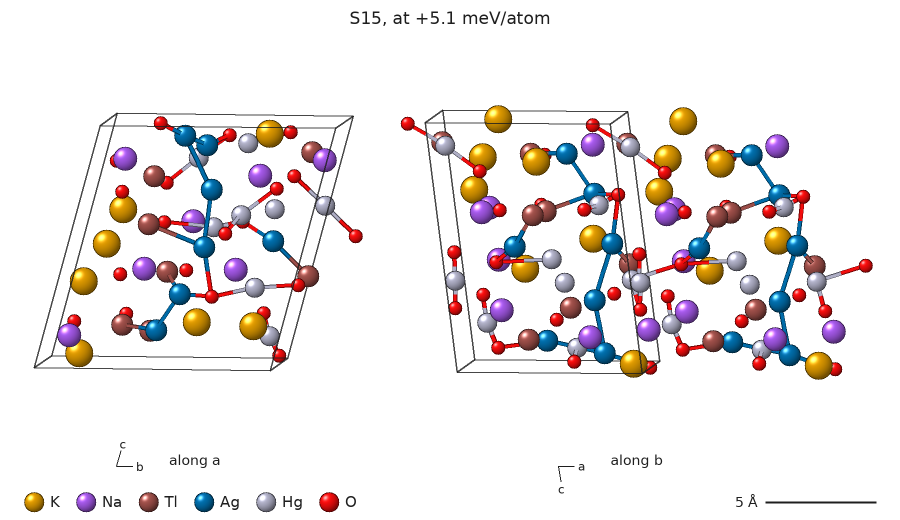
S15, at +5.1 meV/atom, seen along a (left) and along b (right), with its conventional cell outlined. The bonds of K, Na and Tl to oxygen are left out.

S67, with 54 atoms in the cell that was calculated:
P1; a 9.022, b 10.843, c 12.027, α 99.3, β 104.8, γ 101.9
K 0.947 0.882 0.964
K 0.667 0.444 0.170
K 0.482 0.606 0.414
K 0.611 0.680 0.962
K 0.235 0.967 0.781
K 0.591 0.033 0.032
K 0.211 0.214 0.033
Na 0.927 0.571 0.018
Na 0.035 0.441 0.224
Na 0.898 0.879 0.532
Na 0.933 0.113 0.782
Na 0.109 0.420 0.858
Na 0.303 0.528 0.105
Na 0.910 0.710 0.709
Tl 0.832 0.282 0.958
Tl 0.283 0.634 0.709
Tl 0.967 0.111 0.182
Tl 0.265 0.827 0.507
Tl 0.874 0.813 0.265
Tl 0.687 0.458 0.755
Tl 0.933 0.580 0.449
Ag 0.197 0.111 0.406
Ag 0.325 0.002 0.215
Ag 0.164 0.234 0.638
Ag 0.432 0.296 0.863
Ag 0.534 0.125 0.434
Ag 0.829 0.272 0.590
Ag 0.445 0.314 0.571
Hg 0.794 0.244 0.365
Hg 0.158 0.375 0.482
Hg 0.200 0.739 0.238
Hg 0.568 0.903 0.325
Hg 0.280 0.784 0.986
Hg 0.547 0.117 0.675
Hg 0.384 0.285 0.324
Hg 0.645 0.872 0.750
O 0.463 0.837 0.816
O 0.068 0.924 0.422
O 0.166 0.542 0.415
O 0.846 0.305 0.772
O 0.844 0.899 0.706
O 0.194 0.206 0.810
O 0.791 0.907 0.129
O 0.093 0.748 0.612
O 0.262 0.967 0.017
O 0.874 0.101 0.970
O 0.698 0.763 0.357
O 0.667 0.400 0.941
O 0.924 0.635 0.208
O 0.308 0.609 0.944
O 0.842 0.638 0.855
O 0.406 0.411 0.220
O 0.055 0.414 0.039
O 0.809 0.250 0.192
K has 3 to 5 O at 2.55–3.06 Å; Na has 3 or 4 O at 2.18–2.62 Å; Tl has 2 to 4 O at 2.09–2.84 Å; Ag has 0 to 2 O at 2.05–2.25 Å; Hg has 1 or 2 O at 1.97–2.86 Å; Ag–Hg contacts of 2.60 Å; Tl–Ag contacts of 2.67 Å.
Volume 20.08 Å³/atom. Energy +9.6 meV/atom.
By those neighbours, the K polyhedra share corners and edges with one another and form chains; the Na polyhedra share corners and edges with one another and form chains; the Tl polyhedra share corners and edges with one another and form isolated groups; the Ag polyhedra share corners with one another and form isolated groups; no two Hg share an anion. All the bonds between cations and anions together form isolated groups and a three-dimensional network.

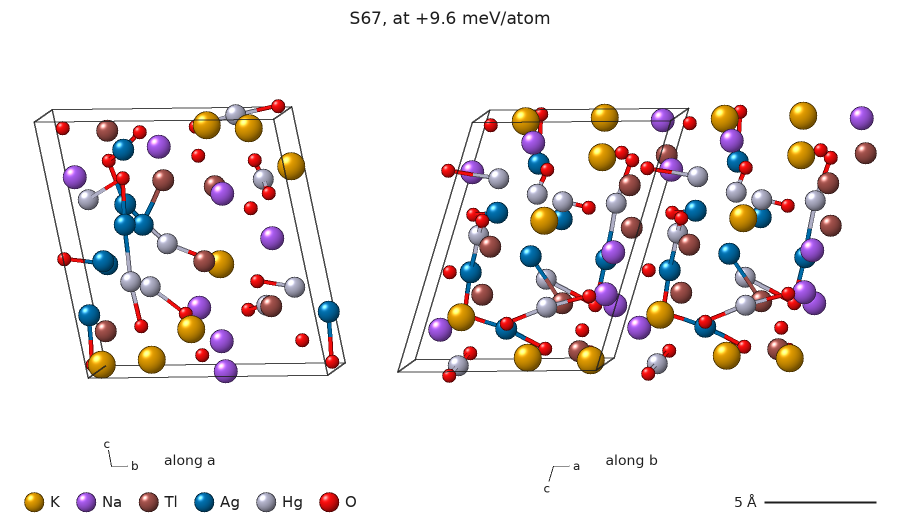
S67, at +9.6 meV/atom, seen along a (left) and along b (right), with its conventional cell outlined. The bonds of K, Na and Tl to oxygen are left out.

S114, with 54 atoms in the cell that was calculated:
P1; a 9.295, b 10.514, c 12.086, α 100.3, β 105.8, γ 101.4
K 0.947 0.874 0.990
K 0.625 0.426 0.145
K 0.550 0.674 0.437
K 0.614 0.665 0.979
K 0.260 0.970 0.790
K 0.286 0.611 0.723
K 0.195 0.211 0.034
Na 0.935 0.569 0.000
Na 0.632 0.013 0.022
Na 0.002 0.468 0.222
Na 0.918 0.102 0.778
Na 0.102 0.403 0.864
Na 0.283 0.538 0.116
Na 0.894 0.729 0.710
Tl 0.819 0.274 0.966
Tl 0.957 0.129 0.193
Tl 0.949 0.942 0.544
Tl 0.247 0.775 0.512
Tl 0.897 0.796 0.260
Tl 0.679 0.452 0.745
Tl 0.885 0.569 0.461
Ag 0.771 0.249 0.342
Ag 0.209 0.106 0.381
Ag 0.382 0.032 0.193
Ag 0.145 0.204 0.628
Ag 0.419 0.291 0.854
Ag 0.531 0.128 0.426
Ag 0.417 0.311 0.573
Hg 0.126 0.353 0.470
Hg 0.256 0.796 0.260
Hg 0.640 0.956 0.293
Hg 0.832 0.268 0.574
Hg 0.279 0.780 0.981
Hg 0.526 0.096 0.651
Hg 0.392 0.311 0.332
Hg 0.625 0.866 0.759
O 0.482 0.844 0.854
O 0.113 0.903 0.394
O 0.102 0.536 0.423
O 0.845 0.306 0.759
O 0.776 0.887 0.670
O 0.188 0.211 0.816
O 0.782 0.921 0.155
O 0.057 0.758 0.603
O 0.244 0.964 0.007
O 0.867 0.088 0.966
O 0.759 0.816 0.378
O 0.654 0.385 0.920
O 0.853 0.611 0.152
O 0.303 0.596 0.946
O 0.831 0.640 0.847
O 0.423 0.457 0.247
O 0.045 0.405 0.042
O 0.781 0.247 0.162
K has 2 to 6 O at 2.54–3.08 Å (uncounted ones from 3.16); Na has 3 or 4 O at 2.17–2.63 Å; Tl has 2 to 4 O at 2.03–2.70 Å (uncounted ones from 2.55); Ag has 0 to 2 O at 2.04–2.19 Å; Hg has 1 or 2 O at 1.97–3.49 Å (uncounted ones from 2.79); Ag–Ag contacts of 2.68 Å; Tl–Ag contacts of 2.68 Å.
Volume 19.99 Å³/atom. Energy +11.0 meV/atom.
By those neighbours, the K polyhedra share corners and edges with one another and form chains; the Na polyhedra share corners and edges with one another and form chains; the Tl polyhedra share corners and edges with one another and form isolated groups; the Ag polyhedra share corners with one another and form isolated groups; the Hg polyhedra share corners with one another and form isolated groups. All the bonds between cations and anions together form isolated groups and a three-dimensional network.

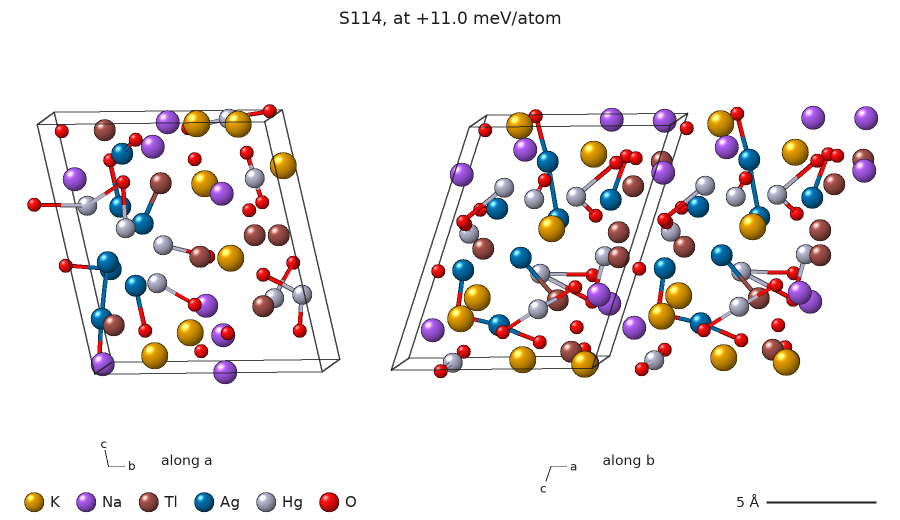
S114, at +11.0 meV/atom, seen along a (left) and along b (right), with its conventional cell outlined. The bonds of K, Na and Tl to oxygen are left out.

The lowest state's formation energy from the elements is -0.776 eV per atom. It lies at +169.1 meV/atom against the lowest mixture of the competing phases that were tried. At 0 K in this potential, K7Na7Tl7Ag7Hg8O18 is unstable against decomposition into K2HgO2, KTlO, NaTlO2, Na5TlO4, Ag5Hg3 and Ag5Hg8. In this potential, at 100 and 200 K K7Na7Tl7Ag7Hg8O18 is unstable, and would split into Ag5Hg3, Ag5Hg8, K2HgO2, KTlO, Na5TlO4 and NaTlO2; at 300 K it is unstable, and would split into Ag5Hg8, Ag7Hg3, K2HgO2, KTlO, Na5TlO4 and NaTlO2; at 450 K it is unstable, and would split into Ag7Hg3, Hg, K2HgO2, KTlO, Na5TlO4 and NaTlO2; at 600 K it is unstable, and would split into Ag3Hg, K2HgO2, KTlO, Na5TlO4, NaTlO2 and Hg gas; at 750 and 900 K it is unstable, and would split into Ag, K2HgO2, K2NaTlO3, NaTlO2 and Hg gas.
